# Photoelasticity: Ce3Sc5Al8O24, polymorph F1

The nominal charges in Ce3Sc5Al8O24 are Ce +3, Sc +3, Al +3 and O -2.

The state of this polymorph that was run is S1.

The modes are from r²SCAN+rVV10 with a Hubbard U of 3.66 eV on Ce, and the response to a field from HSE06, in our DFT code. The log of the vibrations tells of the spins and the U.

A strain changes the refractive indices. The photoelastic tensor p is the slope of the inverse of ε∞ against the strain.

The relaxed cell was strained in each of the six ways, in both senses, with the atoms held at their fractional places. The stress in GPa, positive in tension, and the forces in eV/Å are from r²SCAN+rVV10 with a Hubbard U of 3.66 eV on Ce on a mesh of 4×4×3 k-points. ε∞ is from HSE06 on a mesh of 3×2×2. Shears are engineering strains, and tensors are listed as xx, yy, zz, yz, xz and xy. Our DFT code returned:

```
strain xx +1%
stress 3.1157 1.0367 1.0020 0.0477 0.0669 0.0427
ε∞ 3.330159 3.425678 3.446123 0.086742 0.052277 -0.049254
O1 0.03643 -0.00883 -0.04638
O2 0.03814 0.01283 0.08339
O3 -0.03696 0.02700 -0.11036
O4 -0.05386 -0.08130 0.02895
O5 0.04979 -0.01339 0.01744
O6 -0.02116 -0.07135 0.02280
O7 0.02262 0.08383 -0.03065
O8 -0.04889 0.00408 -0.00649
O9 0.05446 0.05394 -0.02310
O10 0.03531 -0.03019 0.12827
O11 -0.10677 0.01304 -0.04401
O12 -0.03220 0.02125 0.05000
O13 0.02825 -0.01281 -0.04045
O14 0.03623 0.00172 0.06738
O15 -0.01448 0.03531 -0.12785
O16 -0.05109 -0.07709 0.02340
O17 0.04981 -0.01364 0.01051
O18 -0.01414 -0.06584 0.02985
O19 0.01934 0.06697 -0.02999
O20 -0.04918 0.01260 -0.01012
O21 0.06098 0.08553 -0.03229
O22 0.02146 -0.03205 0.11505
O23 -0.03279 -0.00385 -0.06404
O24 -0.04821 0.00561 0.03285
Al1 -0.06125 0.10907 -0.04725
Al2 -0.07420 0.06419 -0.11260
Al3 0.05979 -0.07624 0.13249
Al4 0.01125 -0.11259 0.01387
Al5 -0.03181 0.10280 -0.02319
Al6 -0.09667 0.07089 -0.13794
Al7 0.05235 -0.05051 0.12026
Al8 0.03205 -0.11311 0.01885
Sc1 -0.05178 0.01219 0.01898
Sc2 0.10157 -0.00209 -0.02125
Sc3 0.08524 -0.05619 -0.00877
Sc4 -0.08350 -0.00152 0.03115
Sc5 0.06965 -0.00617 -0.01999
Ce1 0.05056 0.05104 -0.01338
Ce2 0.01604 0.04692 0.00232
Ce3 -0.02235 -0.05206 0.00233

strain xx -1%
stress -3.3456 -1.0948 -1.0642 -0.0531 -0.0661 -0.0296
ε∞ 3.343643 3.427767 3.450558 0.088561 0.048051 -0.058721
O1 -0.03651 0.01034 0.04834
O2 -0.03247 -0.01627 -0.08938
O3 0.03233 -0.02297 0.12268
O4 0.05086 0.09015 -0.03061
O5 -0.05004 0.01430 -0.01954
O6 0.01453 0.08029 -0.02493
O7 -0.01603 -0.09427 0.03289
O8 0.04980 -0.00215 0.00835
O9 -0.04953 -0.06328 0.02577
O10 -0.03040 0.02800 -0.14222
O11 0.10439 -0.01158 0.04876
O12 0.03241 -0.02487 -0.05304
O13 -0.02762 0.01525 0.04617
O14 -0.03113 -0.00422 -0.07154
O15 0.00669 -0.03278 0.14248
O16 0.04602 0.08556 -0.02689
O17 -0.05027 0.01177 -0.01044
O18 0.00778 0.07510 -0.02848
O19 -0.01283 -0.07620 0.02941
O20 0.04974 -0.01193 0.00804
O21 -0.05814 -0.09458 0.03460
O22 -0.01446 0.03026 -0.12883
O23 0.02841 0.00612 0.06806
O24 0.04976 -0.00641 -0.03719
Al1 0.06180 -0.11762 0.04720
Al2 0.08216 -0.07147 0.12709
Al3 -0.06616 0.08388 -0.14861
Al4 -0.00737 0.11888 -0.01594
Al5 0.03071 -0.10928 0.02784
Al6 0.10737 -0.07713 0.14920
Al7 -0.05843 0.05775 -0.12885
Al8 -0.03068 0.12072 -0.02116
Sc1 0.05508 -0.01334 -0.01860
Sc2 -0.11033 0.00225 0.02185
Sc3 -0.09462 0.05890 0.00566
Sc4 0.09202 0.00288 -0.03624
Sc5 -0.07755 0.00710 0.02487
Ce1 -0.05195 -0.05452 0.01503
Ce2 -0.01708 -0.05008 0.00198
Ce3 0.02178 0.05541 -0.00378

strain yy +1%
stress 1.0357 3.4380 1.0371 0.0691 -0.0387 -0.0606
ε∞ 3.336875 3.430957 3.441224 0.082757 0.048506 -0.056184
O1 -0.05118 0.16537 0.01164
O2 -0.00784 0.03151 0.02841
O3 0.01796 0.06892 0.00157
O4 -0.05072 -0.00854 0.03751
O5 0.09920 -0.11954 0.05683
O6 -0.04731 -0.00099 0.04168
O7 0.05591 -0.00601 -0.04431
O8 -0.09226 0.11799 -0.06027
O9 0.02879 0.00720 -0.03021
O10 -0.01660 -0.07422 -0.01827
O11 -0.00652 0.00353 -0.02274
O12 0.04033 -0.13989 -0.01317
O13 -0.04670 0.14401 0.00984
O14 0.00240 -0.00039 0.02331
O15 0.01479 0.07564 0.01516
O16 -0.04924 -0.01934 0.03854
O17 0.09996 -0.12391 0.04920
O18 -0.04915 0.00241 0.05072
O19 0.05964 0.01826 -0.03999
O20 -0.10415 0.13070 -0.04412
O21 0.04988 0.01749 -0.03838
O22 -0.01598 -0.08752 -0.01257
O23 0.00123 0.00492 -0.02632
O24 0.05441 -0.18562 -0.01392
Al1 0.10320 -0.11268 0.02868
Al2 0.11150 -0.07682 -0.06518
Al3 -0.10358 0.08482 0.05473
Al4 -0.08245 0.15460 -0.04019
Al5 0.11006 -0.14218 0.02522
Al6 0.10569 -0.08035 -0.05684
Al7 -0.13836 0.11757 0.04673
Al8 -0.11078 0.12513 -0.03012
Sc1 -0.01019 0.01495 -0.03383
Sc2 0.02024 -0.02347 0.03052
Sc3 0.05577 -0.09184 0.01756
Sc4 -0.01542 0.02402 -0.01308
Sc5 0.01147 -0.03645 0.01788
Ce1 -0.04440 0.01803 -0.00178
Ce2 -0.04396 0.02159 0.02300
Ce3 0.04438 -0.01891 -0.00343

strain yy -1%
stress -1.0956 -3.6628 -1.1120 -0.0898 0.0384 0.0662
ε∞ 3.336480 3.422577 3.456263 0.093028 0.052155 -0.051494
O1 0.05768 -0.18850 -0.01677
O2 0.00861 -0.03365 -0.02724
O3 -0.01979 -0.07842 -0.00630
O4 0.05384 0.00451 -0.04121
O5 -0.10807 0.13713 -0.06629
O6 0.04982 -0.00320 -0.04814
O7 -0.05784 0.01134 0.04964
O8 0.10129 -0.13496 0.07023
O9 -0.02956 -0.00205 0.03407
O10 0.01574 0.08366 0.02406
O11 0.00607 -0.00732 0.02469
O12 -0.04539 0.15985 0.01897
O13 0.05245 -0.16529 -0.01143
O14 -0.00237 0.00507 -0.02302
O15 -0.01441 -0.08386 -0.01975
O16 0.05015 0.01523 -0.04424
O17 -0.10985 0.13804 -0.05754
O18 0.05171 -0.00571 -0.05193
O19 -0.06283 -0.01512 0.04277
O20 0.11435 -0.14812 0.04962
O21 -0.05252 -0.01297 0.04247
O22 0.01619 0.09764 0.01638
O23 -0.00018 -0.01039 0.02505
O24 -0.06097 0.20975 0.01431
Al1 -0.11439 0.13168 -0.03720
Al2 -0.12299 0.09373 0.07204
Al3 0.11345 -0.10264 -0.06246
Al4 0.09219 -0.17580 0.04661
Al5 -0.12253 0.16195 -0.02750
Al6 -0.11704 0.09775 0.05943
Al7 0.15303 -0.13454 -0.04720
Al8 0.12266 -0.14281 0.03565
Sc1 0.00959 -0.01567 0.03705
Sc2 -0.01887 0.02361 -0.03358
Sc3 -0.05851 0.09908 -0.01887
Sc4 0.01569 -0.02550 0.01116
Sc5 -0.01209 0.03861 -0.01573
Ce1 0.04703 -0.01857 -0.00247
Ce2 0.04550 -0.02131 -0.02186
Ce3 -0.04678 0.01773 0.00654

strain zz +1%
stress 1.0046 1.0412 3.3498 0.1438 0.1119 0.0030
ε∞ 3.338491 3.418856 3.452612 0.093037 0.049143 -0.055554
O1 0.05632 -0.02155 -0.13337
O2 0.12502 -0.00846 -0.10715
O3 -0.02843 0.01753 -0.04131
O4 0.02164 0.06448 -0.00952
O5 0.06031 0.06841 -0.05167
O6 0.00056 0.03739 -0.00643
O7 -0.00506 -0.04499 0.00583
O8 -0.03711 -0.04499 0.05303
O9 -0.02695 -0.04526 0.00976
O10 0.03047 -0.01587 0.05987
O11 -0.12776 -0.00131 0.10551
O12 -0.03322 0.04450 0.06093
O13 0.03703 -0.04827 -0.06731
O14 0.08123 -0.00126 -0.10144
O15 -0.03800 0.01132 -0.08856
O16 0.01482 0.05118 0.00062
O17 0.05894 0.05265 -0.05109
O18 0.00618 0.02218 -0.00133
O19 0.00061 -0.03705 0.00869
O20 -0.06391 -0.06098 0.05924
O21 -0.01896 -0.05674 0.01652
O22 0.04289 -0.02106 0.07275
O23 -0.09279 -0.00097 0.08398
O24 -0.06093 0.06020 0.06264
Al1 -0.11943 -0.01146 -0.04451
Al2 -0.09493 0.00198 0.21425
Al3 0.08492 0.02657 -0.17484
Al4 0.12733 0.01350 -0.01777
Al5 -0.08840 -0.01461 -0.00497
Al6 -0.06419 -0.02597 0.16864
Al7 0.06474 0.02532 -0.16678
Al8 0.09303 0.02062 -0.00140
Sc1 0.00622 0.04055 -0.07029
Sc2 -0.00466 -0.05191 0.06875
Sc3 0.04230 -0.00854 0.10188
Sc4 0.00682 0.03232 -0.05464
Sc5 -0.00671 -0.04787 0.08383
Ce1 -0.03577 -0.02636 -0.06765
Ce2 -0.05695 -0.02014 -0.03226
Ce3 0.04282 0.02491 0.05755

strain zz -1%
stress -1.0607 -1.1084 -3.5846 -0.1396 -0.1268 -0.0099
ε∞ 3.334939 3.434434 3.444838 0.082040 0.051263 -0.052304
O1 -0.05941 0.02517 0.13341
O2 -0.13931 0.00828 0.12714
O3 0.03074 -0.01906 0.04025
O4 -0.02137 -0.07155 0.01614
O5 -0.06372 -0.07608 0.05959
O6 0.00093 -0.04315 0.00972
O7 0.00402 0.05140 -0.00989
O8 0.03898 0.05295 -0.06164
O9 0.02786 0.05070 -0.01413
O10 -0.03422 0.01822 -0.05916
O11 0.13973 0.00359 -0.12268
O12 0.03417 -0.05150 -0.05623
O13 -0.03763 0.05471 0.06639
O14 -0.09121 -0.00109 0.12065
O15 0.04203 -0.01242 0.09010
O16 -0.01634 -0.05764 0.00385
O17 -0.06308 -0.06236 0.05955
O18 -0.00513 -0.02655 0.01070
O19 -0.00232 0.04262 -0.01505
O20 0.06819 0.06938 -0.07113
O21 0.01872 0.06343 -0.02307
O22 -0.04719 0.02274 -0.07492
O23 0.10430 0.00223 -0.10393
O24 0.06368 -0.06683 -0.06198
Al1 0.13032 0.01063 0.04715
Al2 0.10534 -0.00731 -0.24016
Al3 -0.09469 -0.02468 0.19911
Al4 -0.13832 -0.01448 0.01510
Al5 0.09757 0.01549 0.01268
Al6 0.07059 0.02405 -0.19926
Al7 -0.07133 -0.02087 0.19659
Al8 -0.10176 -0.02170 -0.00365
Sc1 -0.00871 -0.04354 0.07631
Sc2 0.00788 0.05537 -0.07461
Sc3 -0.04648 0.01024 -0.10997
Sc4 -0.00815 -0.03404 0.05715
Sc5 0.00804 0.05180 -0.08478
Ce1 0.04278 0.02525 0.06603
Ce2 0.06387 0.02079 0.03572
Ce3 -0.04934 -0.02421 -0.05707

strain yz +2%
stress 0.0689 0.0792 0.2162 2.3288 0.0222 -0.0898
ε∞ 3.337341 3.425031 3.464528 0.085277 0.045105 -0.058193
O1 0.07458 -0.03235 -0.02518
O2 0.03820 0.01351 -0.01540
O3 0.02666 0.01374 0.03773
O4 0.08927 0.05145 0.10550
O5 -0.05342 0.10955 0.06179
O6 0.07855 0.10453 0.03146
O7 -0.06858 -0.11140 -0.05215
O8 0.06162 -0.09734 -0.04070
O9 -0.08229 -0.04426 -0.06578
O10 -0.05428 -0.02929 -0.03941
O11 -0.05186 -0.01699 -0.00534
O12 -0.08122 0.02412 0.07976
O13 0.07694 -0.02916 -0.07728
O14 0.04178 0.01787 -0.00419
O15 0.04671 0.01038 0.03501
O16 0.09348 0.06148 0.07482
O17 -0.08196 0.11040 0.04939
O18 0.06742 0.11837 0.01353
O19 -0.06655 -0.10394 -0.03945
O20 0.06505 -0.08226 -0.06247
O21 -0.09285 -0.06471 -0.08781
O22 -0.04802 -0.01145 -0.04985
O23 -0.03958 -0.01053 -0.00114
O24 -0.11363 0.03690 0.10014
Al1 -0.18989 0.09099 -0.01279
Al2 -0.08731 -0.09318 0.03072
Al3 0.07286 0.08249 0.03070
Al4 0.22723 -0.12387 0.02222
Al5 -0.21656 0.08723 -0.02021
Al6 -0.09881 -0.09133 -0.03812
Al7 0.09019 0.04306 0.03576
Al8 0.22338 -0.10996 0.02984
Sc1 -0.06437 -0.03792 0.05935
Sc2 0.06255 0.03651 -0.07224
Sc3 0.03497 -0.03225 -0.04764
Sc4 -0.04463 0.00498 0.03650
Sc5 0.05247 0.02469 -0.04902
Ce1 0.00780 0.06225 -0.02562
Ce2 0.01264 0.08633 -0.01617
Ce3 -0.00850 -0.06867 0.01377

strain yz -2%
stress -0.1331 -0.2401 -0.3496 -2.3188 -0.0340 0.0859
ε∞ 3.335671 3.429215 3.433037 0.090391 0.055017 -0.049519
O1 -0.07760 0.03681 0.02734
O2 -0.04161 -0.01083 0.01141
O3 -0.03142 -0.02511 -0.04402
O4 -0.08923 -0.06879 -0.10181
O5 0.04331 -0.11413 -0.05640
O6 -0.07754 -0.11954 -0.03623
O7 0.06815 0.12800 0.05731
O8 -0.05428 0.10711 0.03884
O9 0.08329 0.05865 0.06410
O10 0.05751 0.03715 0.04294
O11 0.05404 0.01406 0.01218
O12 0.08327 -0.02822 -0.08117
O13 -0.07911 0.03288 0.08161
O14 -0.04453 -0.01497 -0.00047
O15 -0.05108 -0.01675 -0.03683
O16 -0.09365 -0.07506 -0.07479
O17 0.07135 -0.11707 -0.04100
O18 -0.06531 -0.13288 -0.01531
O19 0.06498 0.11909 0.04150
O20 -0.05469 0.08955 0.05061
O21 0.09305 0.08086 0.08598
O22 0.05187 0.01997 0.05199
O23 0.04338 0.00810 0.00532
O24 0.11823 -0.04063 -0.10505
Al1 0.19234 -0.08902 0.00632
Al2 0.08508 0.09574 -0.02740
Al3 -0.06945 -0.08944 -0.03538
Al4 -0.22873 0.11263 -0.01496
Al5 0.21562 -0.07964 0.02054
Al6 0.09363 0.09638 0.03705
Al7 -0.08509 -0.04439 -0.03205
Al8 -0.22359 0.09992 -0.02590
Sc1 0.06010 0.03662 -0.04927
Sc2 -0.05805 -0.03407 0.06148
Sc3 -0.04183 0.04045 0.03649
Sc4 0.04279 -0.00610 -0.03344
Sc5 -0.04928 -0.01995 0.04402
Ce1 -0.00044 -0.06837 0.03062
Ce2 -0.00643 -0.09302 0.02290
Ce3 0.00098 0.07397 -0.01907

strain xz +2%
stress 0.0838 -0.1055 0.1868 0.0197 2.1989 0.1477
ε∞ 3.345432 3.424728 3.447145 0.083373 0.064606 -0.056827
O1 -0.15413 0.07452 0.16670
O2 0.11668 0.04637 0.34143
O3 -0.25832 0.04525 -0.09099
O4 0.04376 0.07847 -0.00617
O5 0.04688 -0.04359 0.11628
O6 0.04845 0.06017 -0.00621
O7 -0.06213 -0.05578 -0.00312
O8 -0.04152 0.05939 -0.08348
O9 -0.04663 -0.07248 -0.01648
O10 0.28105 -0.03860 0.10557
O11 -0.03008 -0.05634 -0.32483
O12 0.17322 -0.08783 -0.11474
O13 -0.15942 0.08191 0.12359
O14 0.08586 0.03107 0.23979
O15 -0.28995 0.03625 -0.11648
O16 0.04369 0.08446 -0.01545
O17 0.03531 -0.06523 0.11014
O18 0.04989 0.06143 0.00010
O19 -0.05028 -0.04966 0.00936
O20 -0.02661 0.05055 -0.12870
O21 -0.05310 -0.08359 0.01151
O22 0.27295 -0.03794 0.11839
O23 -0.08552 -0.02928 -0.26205
O24 0.14084 -0.12301 -0.17987
Al1 -0.03424 -0.20795 -0.25331
Al2 -0.19559 -0.07641 -0.24391
Al3 0.23475 0.06825 0.21322
Al4 -0.02687 0.24378 0.25212
Al5 -0.00091 -0.22567 -0.18823
Al6 -0.24560 -0.08139 -0.18130
Al7 0.20549 0.07311 0.17606
Al8 -0.01673 0.23214 0.19232
Sc1 0.02940 -0.02055 -0.00431
Sc2 -0.02262 0.00238 0.00831
Sc3 0.02785 0.01968 0.08237
Sc4 0.04636 -0.00524 0.00819
Sc5 -0.04420 0.01216 0.00927
Ce1 -0.03706 -0.00114 -0.04894
Ce2 -0.02580 -0.00250 -0.07368
Ce3 0.02493 0.00281 0.05753

strain xz -2%
stress -0.1835 0.0486 -0.2907 -0.0360 -2.2074 -0.1477
ε∞ 3.328989 3.428574 3.450960 0.092307 0.036160 -0.050831
O1 0.14107 -0.06665 -0.15157
O2 -0.13130 -0.05121 -0.35669
O3 0.27868 -0.04353 0.10486
O4 -0.04260 -0.07805 0.00835
O5 -0.04984 0.04193 -0.12505
O6 -0.04943 -0.05957 0.00558
O7 0.06317 0.05597 0.00329
O8 0.04309 -0.05719 0.08997
O9 0.04695 0.07163 0.01421
O10 -0.30263 0.04058 -0.11730
O11 0.04515 0.06150 0.33944
O12 -0.16160 0.07739 0.10220
O13 0.14828 -0.07209 -0.10718
O14 -0.09389 -0.03592 -0.25377
O15 0.31242 -0.03709 0.13221
O16 -0.04293 -0.08293 0.01539
O17 -0.03887 0.06151 -0.11786
O18 -0.05121 -0.06002 0.00245
O19 0.05184 0.04972 -0.01158
O20 0.03004 -0.04820 0.13385
O21 0.05133 0.08372 -0.01402
O22 -0.29397 0.04064 -0.13422
O23 0.09625 0.03465 0.27520
O24 -0.12267 0.11478 0.16472
Al1 0.06132 0.20157 0.25796
Al2 0.22010 0.07263 0.25236
Al3 -0.26014 -0.06628 -0.22449
Al4 0.00167 -0.23918 -0.25338
Al5 0.02248 0.22054 0.19106
Al6 0.26706 0.07804 0.18646
Al7 -0.22736 -0.07138 -0.18079
Al8 -0.00639 -0.22820 -0.19461
Sc1 -0.03096 0.02330 0.00755
Sc2 0.02628 -0.00639 -0.01123
Sc3 -0.03100 -0.02005 -0.08926
Sc4 -0.04725 0.00926 -0.00993
Sc5 0.04581 -0.01543 -0.00695
Ce1 0.03001 -0.00005 0.05096
Ce2 0.01988 0.00265 0.08235
Ce3 -0.01880 -0.00264 -0.06048

strain xy +2%
stress 0.0244 -0.1822 -0.0167 -0.0983 0.1521 2.2648
ε∞ 3.346375 3.419047 3.442898 0.083195 0.046527 -0.043268
O1 0.00329 -0.06946 0.06487
O2 0.04224 0.03884 0.02774
O3 0.00297 0.02254 0.02472
O4 -0.16027 -0.12397 0.07843
O5 -0.04847 0.20224 -0.03842
O6 -0.19015 -0.10037 0.05926
O7 0.20761 0.11134 -0.05629
O8 0.01763 -0.17445 0.05193
O9 0.11650 0.08076 -0.07260
O10 -0.00274 0.01520 -0.04024
O11 0.00739 -0.06386 -0.04990
O12 0.00500 0.04612 -0.07048
O13 0.00670 -0.06434 0.06660
O14 0.01466 0.06195 0.02220
O15 0.01998 -0.00467 0.03649
O16 -0.15869 -0.12694 0.08371
O17 -0.04630 0.21396 -0.06261
O18 -0.16639 -0.10394 0.05898
O19 0.19135 0.12428 -0.05468
O20 0.04909 -0.21707 0.03941
O21 0.17356 0.12580 -0.07706
O22 -0.02008 0.00093 -0.03649
O23 -0.02322 -0.05651 -0.02243
O24 -0.02412 0.08483 -0.09859
Al1 0.23418 0.17397 -0.18245
Al2 0.13731 0.22845 -0.08168
Al3 -0.14585 -0.21360 0.06990
Al4 -0.21037 -0.13354 0.21862
Al5 0.21044 0.18793 -0.20416
Al6 0.14881 0.22112 -0.08134
Al7 -0.09965 -0.29931 0.07272
Al8 -0.23455 -0.19535 0.21528
Sc1 0.01974 0.00978 -0.03713
Sc2 -0.04402 -0.00469 0.02837
Sc3 -0.05200 0.07469 0.04378
Sc4 0.01966 0.01447 -0.03076
Sc5 -0.03934 -0.00586 0.02994
Ce1 0.03765 -0.08494 -0.00293
Ce2 0.03742 -0.06723 -0.00050
Ce3 -0.03694 0.07087 0.00780

strain xy -2%
stress -0.1239 0.0707 -0.0419 0.0786 -0.1429 -2.2668
ε∞ 3.328199 3.434759 3.455050 0.092110 0.053890 -0.064215
O1 -0.00155 0.06366 -0.06298
O2 -0.04178 -0.03756 -0.03237
O3 -0.00795 -0.02363 -0.02409
O4 0.17836 0.14357 -0.08497
O5 0.04716 -0.19337 0.03285
O6 0.20631 0.11973 -0.07006
O7 -0.22463 -0.12896 0.06681
O8 -0.01717 0.17118 -0.04655
O9 -0.13227 -0.09828 0.07884
O10 0.00504 -0.01174 0.04082
O11 -0.00896 0.06303 0.05550
O12 -0.00712 -0.04360 0.06752
O13 -0.00411 0.06156 -0.06057
O14 -0.01304 -0.06115 -0.02758
O15 -0.02226 0.00131 -0.03597
O16 0.17415 0.14646 -0.09319
O17 0.04348 -0.20776 0.05800
O18 0.18236 0.12355 -0.06738
O19 -0.20817 -0.14481 0.06263
O20 -0.04728 0.20995 -0.03804
O21 -0.19215 -0.14603 0.08441
O22 0.02302 0.00155 0.03428
O23 0.02247 0.05525 0.02629
O24 0.02145 -0.07766 0.09222
Al1 -0.25018 -0.19339 0.17876
Al2 -0.15842 -0.23696 0.09338
Al3 0.16919 0.22189 -0.08218
Al4 0.22748 0.14383 -0.21530
Al5 -0.22885 -0.20082 0.20697
Al6 -0.16967 -0.22994 0.09005
Al7 0.12393 0.30783 -0.07939
Al8 0.25343 0.21055 -0.21308
Sc1 -0.02047 -0.00922 0.03822
Sc2 0.04750 0.00142 -0.02981
Sc3 0.04608 -0.07187 -0.04569
Sc4 -0.02242 -0.01206 0.02821
Sc5 0.04091 0.00604 -0.02592
Ce1 -0.03272 0.07903 0.00201
Ce2 -0.03326 0.06581 0.00606
Ce3 0.03216 -0.06840 -0.00871
```

For the strain xx, ε∞ xx has the slope (3.330159 − 3.343643)/0.02 = -0.6742. The slope of the inverse is −ε∞⁻¹ (slope) ε∞⁻¹. Here and for the indices, ε∞ is the unstrained one of the permittivity's run, from a mesh of 3×2×2, whose xx, yy, zz, yz, xz and xy are 3.3365, 3.4262, 3.4484, 0.0877, 0.0503, -0.0539. With the light's pairs xx, yy, zz, yz, xz and xy as rows and the strains as columns, and averaged over the symmetry, p with the atoms held is:

```
 0.060  -0.002  -0.016  -0.004  -0.035  -0.043
 0.007  -0.037   0.069   0.009   0.008   0.031
 0.019   0.061  -0.031  -0.068   0.009   0.024
 0.007   0.043  -0.048   0.012   0.017   0.018
-0.018   0.015   0.009   0.022  -0.062   0.018
-0.040   0.019   0.016   0.018   0.014  -0.047
```

The strain's forces shift the atoms by the inverse of the force constants times those forces, and the Raman tensors turn the shifts into a further change of ε∞, 4π/V times their product. That adds:

```
 0.060   0.085   0.086   0.009   0.023   0.000
 0.090   0.064   0.063  -0.003   0.021  -0.007
 0.066   0.065   0.066   0.015  -0.016  -0.029
 0.002  -0.031   0.007  -0.015  -0.012  -0.006
 0.012   0.028  -0.013  -0.006   0.015   0.002
 0.006   0.000  -0.010  -0.011  -0.006  -0.002
```

So the whole tensor is:

```
 0.120   0.084   0.070   0.005  -0.011  -0.043
 0.098   0.026   0.132   0.006   0.029   0.024
 0.085   0.125   0.035  -0.053  -0.007  -0.005
 0.009   0.012  -0.041  -0.003   0.005   0.012
-0.006   0.043  -0.004   0.016  -0.047   0.019
-0.034   0.019   0.005   0.007   0.008  -0.049
```

The strain yz was repeated from a mesh of 3×3×3, which returned these values of ε∞ for its two senses:

```
3.338310 3.432189 3.467793 0.084120 0.044488 -0.058482
3.336608 3.436532 3.436266 0.089316 0.054423 -0.049817
```

Its largest entry is p₂₃ = 0.132. The tests of the frequencies move the ions' part by up to 0.0003, and an error of 0% in every Raman tensor, half of the largest change that the finer mesh made in a tensor's square, by up to 0.0003. That repeat moves its column by up to 0.0003. In quadrature, and rounded up, that is ±0.001. The cutoff and the size of the strains weren't tested.

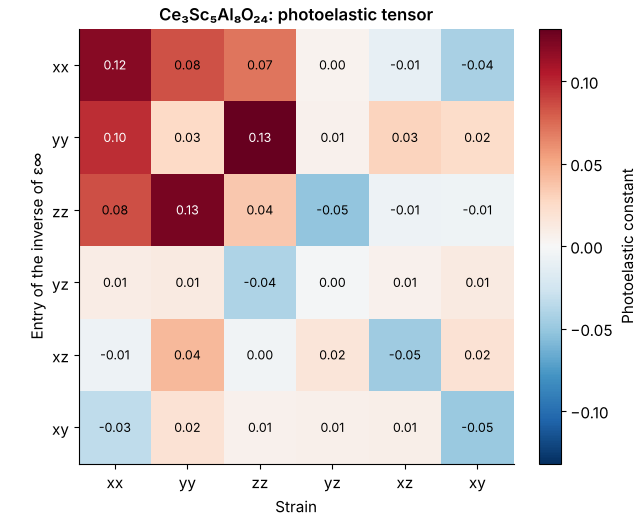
The photoelastic constants of polymorph F1 of Ce3Sc5Al8O24, with the atoms free: the change of each entry of the inverse of ε∞ for each strain.

The same stresses and forces give the elastic constants in GPa, with the atoms free:

```
229.7   80.0   78.1    1.0    3.3    8.8
 80.0  253.3  101.2   10.9  -10.6    3.5
 78.1  101.2  232.3   10.7    9.3   16.2
  1.0   10.9   10.7   87.1    3.5    1.9
  3.3  -10.6    9.3    3.5   56.5    7.0
  8.8    3.5   16.2    1.9    7.0   60.1
```

Their inverse gives the strains for a pressure of 1 GPa as -0.2805, -0.2077, -0.2567, 0.0581, 0.0011, 0.1205%. Through p, ε∞ then changes by 0.00824, 0.00741 and 0.00741 along x, y and z, and over 2n that is 0.00226, 0.00200 and 0.00200 in the index for each GPa.

Sound bends light in proportion to n⁶p²/ρv³. The density ρ is 4307 kg/m³, and the speed v of a compression along each axis, taken as √(C/ρ) with that axis's own constant, is 7302, 7668 and 7345 m/s. With the light's polarisation as rows and the sound's direction as columns, the figures in 10⁻¹⁵ s³/kg are:

```
0.32  0.13  0.11
0.23  0.01  0.41
0.18  0.33  0.03
```

That leaves out the coupling to shear waves along an axis of low symmetry.

The error bars are numerical, and rounded up. They leave out the functional's own error, which is usually the larger, and all effects of temperature.

```
Our DFT code, r²SCAN+rVV10+U with spin, the stress and forces of a strained cell: 40 atoms (P1 at rest), 4×4×3 k-points, 500 eV, 34 s (median of 12 runs) on one NVIDIA GB200 GPU
Our DFT code, HSE06 with spin, ε∞ of a strained cell: 40 atoms (P1 at rest), 3×2×2 k-points, 500 eV, 3.8 min (median of 12 runs) on one NVIDIA GB200 GPU
Our DFT code, HSE06 with spin, ε∞ of a strained cell, from a finer mesh: 40 atoms (P1 at rest), 3×3×3 k-points, 500 eV, 7.1 min (median of 2 runs) on one NVIDIA GB200 GPU
```
